# Growing a film: the amorphous limit and substrates: NiH2BrN, polymorph S53

The nominal charges in NiH2BrN are Ni +2, H +1, Br -1 and N -3.

Five copies of S1, of 100 atoms each, were melted in the learned potential at 2000 K, which is superheated and no melting point, and held there for 8 ps. Each liquid was relaxed as it stood, and also cooled from 1500 to 400 K at 34.4 K/ps and then relaxed.

To melt it, the crystal was expanded and heated in steps. The slowest element's mean square displacement in each step, as the median of the five, and then in each held liquid over its second half:
```
1200 K  0.95 Å²
1600 K  1.71 Å²
2000 K  7.11 Å²
in the liquids: 7.7 12.2 8.4 11.5 11.2 Å²
```

Energies in meV/atom at 0 K. Strongest Bragg peak (S1 has 0.64; above 0.5 not counted as a glass). Share of the nominal anions bonded to another one.
```
melt  quench   E - E(S1)  V/V(S1)  Bragg peak  paired anions
   1  at once     +112.0     1.12        0.19           0.07
   2  at once     +118.6     1.13        0.21           0.05
   3  at once      +91.8     1.10        0.20           0.00
   4  at once     +110.6     1.22        0.21           0.05
   5  at once     +111.2     1.20        0.25           0.00
   1  cooled       +88.6     1.27        0.18           0.07
   2  cooled       +67.8     1.21        0.27           0.00
   3  cooled       +67.3     1.22        0.22           0.00
   4  cooled       +73.9     1.26        0.22           0.05
   5  cooled       +59.1     1.16        0.24           0.00
at once: 5 glasses, lowest +91.8, mean +108.8, standard deviation 10.1
cooled: 5 glasses, lowest +59.1, mean +71.3, standard deviation 11.0
```

The samples are small and were cooled in picoseconds, so a real amorphous film would lie lower, and the limit is an upper bound. The standard deviation is between melts, and leaves out the error of the potential. Only lattices were compared, with nothing calculated of the interface or of reactions at it. Matches in large cells often arise by chance.

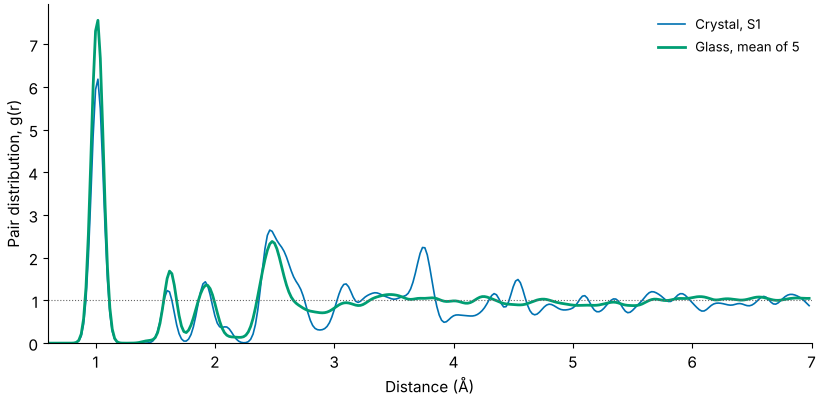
The pair distribution of all atoms in S1 and in the cooled glasses, broadened by 0.05 Å.

Each close polymorph's matches follow. Planes are indexed in the conventional cell on the first line, and a positive strain stretches the film.

```
S53: I4/mmm, a b c 8.109 8.109 7.521, angles 90.0 90.0 90.0, from DFT
substrate  face        film plane  cells, film:substrate  area (Å²)  film's strains (%)
KTaO3      (1 1 0)     (1 0 1)                       1:2       44.8  +1.84 -1.79
GaAs       (1 1 0)     (1 0 1)                       1:2       45.1  +2.16 -1.47
Ge         (1 1 0)     (1 0 1)                       1:2       45.2  +2.25 -1.39
MgAl2O4    (0 0 1)     (0 0 1)                       1:2       65.0  -0.55 -0.55
LiF        (0 0 1)     (0 0 1)                       1:8       63.3  -1.91 -1.91
InP        (0 0 1)     (0 0 1)                       1:4       69.3  +2.66 +2.66
substrates that match: 12 of 29, the first 6 shown
```

```
S87: Pmma, a b c 5.842 3.762 5.794, angles 90.0 90.0 90.0, from DFT
substrate  face        film plane  cells, film:substrate  area (Å²)  film's strains (%)
MgAl2O4    (0 0 1)     (0 1 0)                       1:1       32.5  -1.58 -2.39
InP        (0 0 1)     (0 1 0)                       1:2       34.7  +1.60 +0.76
MgO        (0 0 1)     (0 1 0)                       1:4       35.1  +2.19 +1.35
CaF2       (0 0 1)     (1 0 0)                       2:3       43.9  +1.74 -0.91
Si         (0 0 1)     (1 0 0)                       2:3       44.3  +2.15 -0.51
GaP        (0 0 1)     (1 0 0)                       2:3       44.4  +2.24 -0.43
substrates that match: 10 of 29, the first 6 shown
```

```
S2: P2_1, a b c 6.158 3.780 10.834, angles 90.0 98.5 90.0, from DFT
substrate  face        film plane  cells, film:substrate  area (Å²)  film's strains (%)
CaF2       (1 1 0)     (1 0 0)                       1:2       41.4  +1.25 -0.08
Si         (1 1 0)     (1 0 0)                       1:2       41.8  +1.65 +0.32
GaP        (1 1 0)     (1 0 0)                       1:2       41.8  +1.74 +0.41
BaF2       (1 1 1)     (1 0 0)                       2:5       82.3  +0.61 -0.12
Cu         (1 1 1)     (1 0 0)                      2:15       82.4  +0.63 -0.09
LaAlO3     (0 1 -1 2)  (1 0 -1)                      2:3       85.8  +0.02 -2.56
substrates that match: 8 of 29, the first 6 shown
```

```
S4: P-1, a b c 3.743 7.550 9.205, angles 89.1 82.9 78.9, from DFT
substrate  face        film plane  cells, film:substrate  area (Å²)  film's strains (%)
Pt         (1 1 1)     (0 1 -1)                     2:13       86.9  +0.99 -1.86
CaF2       (1 1 1)     (0 1 -1)                      2:7       88.8  +2.49 -1.16
Si         (1 1 1)     (0 1 -1)                      2:7       89.5  +2.90 -0.76
GaP        (1 1 1)     (0 1 -1)                      2:7       89.7  +2.99 -0.67
substrates that match: 4 of 29
```

```
S1: C2, a b c 14.203 3.758 11.683, angles 90.0 126.1 90.0, from DFT
substrate  face        film plane  cells, film:substrate  area (Å²)  film's strains (%)
CaF2       (0 0 1)     (1 0 0)                       1:3       43.9  +1.85 -1.72
Si         (0 0 1)     (1 0 0)                       1:3       44.3  +2.26 -1.32
GaP        (0 0 1)     (1 0 0)                       1:3       44.4  +2.35 -1.24
LaAlO3     (0 1 -1 2)  (1 0 0)                       2:3       85.8  +0.61 -2.92
substrates that match: 4 of 29
```

```
S3: P1, a b c 3.743 11.766 11.828, angles 104.0 91.2 90.3, from DFT
substrate  face        film plane  cells, film:substrate  area (Å²)  film's strains (%)
CaF2       (0 0 1)     (0 0 1)                       1:3       43.9  +2.26 -2.43
Si         (0 0 1)     (0 0 1)                       1:3       44.3  +2.67 -2.04
GaP        (0 0 1)     (0 0 1)                       1:3       44.4  +2.76 -1.95
substrates that match: 3 of 29
```

```
S6: P1, a b c 3.762 11.724 17.489, angles 80.3 84.1 89.6, from DFT
substrate  face        film plane  cells, film:substrate  area (Å²)  film's strains (%)
CaF2       (0 0 1)     (0 0 1)                       1:3       43.9  +1.77 -2.10
Si         (0 0 1)     (0 0 1)                       1:3       44.3  +2.18 -1.70
GaP        (0 0 1)     (0 0 1)                       1:3       44.4  +2.26 -1.62
substrates that match: 3 of 29
```

```
S5: P1, a b c 3.749 11.767 12.695, angles 65.4 82.8 89.7, from DFT
substrate  face        film plane  cells, film:substrate  area (Å²)  film's strains (%)
CaF2       (0 0 1)     (0 0 1)                       1:3       43.9  +2.10 -2.44
Si         (0 0 1)     (0 0 1)                       1:3       44.3  +2.51 -2.05
GaP        (0 0 1)     (0 0 1)                       1:3       44.4  +2.60 -1.97
Cu         (1 1 1)     (0 1 1)                      2:18       98.8  +1.35 -1.10
substrates that match: 4 of 29
```

```
S10: P-1, a b c 3.762 6.183 11.119, angles 99.4 91.4 92.8, from DFT
substrate  face        film plane  cells, film:substrate  area (Å²)  film's strains (%)
Si         (1 1 0)     (0 1 0)                       1:2       41.8  +2.51 -2.56
GaP        (1 1 0)     (0 1 0)                       1:2       41.8  +2.59 -2.47
CaF2       (1 1 0)     (0 1 0)                       1:2       41.4  +2.09 -2.95
Cu         (1 1 1)     (0 1 0)                      2:15       82.4  +0.95 -2.46
BaF2       (1 1 1)     (0 1 0)                       2:5       82.3  +0.93 -2.48
LaAlO3     (0 1 -1 2)  (0 1 0)                       2:3       85.8  +2.67 -0.12
substrates that match: 8 of 29, the first 6 shown
```

```
S9: P1, a b c 3.761 11.747 12.341, angles 67.7 88.7 89.0, from DFT
substrate  face        film plane  cells, film:substrate  area (Å²)  film's strains (%)
Si         (0 0 1)     (0 0 1)                       1:3       44.3  +2.36 -2.02
CaF2       (0 0 1)     (0 0 1)                       1:3       43.9  +1.95 -2.41
GaP        (0 0 1)     (0 0 1)                       1:3       44.4  +2.44 -1.94
Au         (1 1 1)     (0 1 1)                      2:14      102.1  +2.08 -1.02
Cu         (1 1 1)     (0 1 1)                      2:18       98.8  +0.45 -2.60
BaF2       (1 1 1)     (0 1 1)                       2:6       98.8  +0.43 -2.62
substrates that match: 6 of 29
```

```
S8: P-1, a b c 3.753 11.834 12.814, angles 64.9 83.1 88.7, from DFT
substrate  face        film plane  cells, film:substrate  area (Å²)  film's strains (%)
GaP        (0 0 1)     (0 0 1)                       1:3       44.4  +2.73 -2.72
Si         (0 0 1)     (0 0 1)                       1:3       44.3  +2.64 -2.80
Cu         (1 1 1)     (0 1 1)                      2:18       98.8  +0.64 -0.86
substrates that match: 3 of 29
```

Those substrates' conventional cells, in Å, as relaxed in r²SCAN+rVV10:
```
KTaO3    Pm-3m     3.982 3.982 3.982
GaAs     F-43m     5.649 5.649 5.649
Ge       Fd-3m     5.654 5.654 5.654
MgAl2O4  Fd-3m     8.064 8.064 8.064
LiF      Fm-3m     3.977 3.977 3.977
InP      F-43m     5.887 5.887 5.887
MgO      Fm-3m     4.187 4.187 4.187
CaF2     Fm-3m     5.413 5.413 5.413
Si       Fd-3m     5.434 5.434 5.434
GaP      F-43m     5.439 5.439 5.439
BaF2     Fm-3m     6.166 6.166 6.166
Cu       Fm-3m     3.561 3.561 3.561
LaAlO3   R-3c      5.351 5.351 13.075
Pt       Fm-3m     3.929 3.929 3.929
Au       Fm-3m     4.103 4.103 4.103
```
